# The electronic properties of each polymorph of Na4Li4In5Cu5P6

The nominal charges in Na4Li4In5Cu5P6 are Na +1, Li +1, In +1, Cu +1 and P -3. A search with a learned interatomic potential found its low states, of which a few were chosen to stand for the rest. The states were relaxed in DFT (VASP 6.6.1, r²SCAN+rVV10, PAW, a cutoff of 600 eV, no spin-orbit coupling and no U), keeping their symmetry. They were picked by the potential's energies, as the lowest states of the close polymorphs and of some unlike ones, with samples of the orderings, so some low states are left out. The relaxations used a coarser k-mesh than the final energies and bands. A structure is given by its space group, its conventional cell in Å and degrees, and one atom of each site, with its Wyckoff position and fractional coordinates. Wave vectors and meshes refer to the primitive cell that was calculated, which isn't always the one printed. An atom's neighbours are those within 1.2 times the distance of its nearest, with each distance scaled by the two atoms' covalent radii, and any within the sum of those radii.

The states, with their space group (at a looser tolerance than in the listed structures), their energy in meV per atom above the lowest in DFT and in the learned potential, their volume in Å³/atom, and their r²SCAN+rVV10 gap in eV:
S3 (an ordered state of polymorph S4), P1: 0.0, +2.4, 18.36, metal, not fully relaxed
S4 (an ordered state), Pm: +0.7, +2.5, 18.37, metal, not fully relaxed
F1-1 (one ordering of polymorph F1), Pm: +0.8, 0.0, 17.96, metal, not fully relaxed
S17 (an ordered state), Pm: +3.2, +8.0, 18.63, metal, not fully relaxed
S25 (an ordered state), Pm: +4.1, +9.3, 18.70, metal, not fully relaxed
S23 (an ordered state), Pm: +4.8, +9.2, 18.46, metal, not fully relaxed
S21 (an ordered state), Pm: +5.6, +8.6, 17.98, metal, not fully relaxed
F1-8 (an ordered state), Pm: +5.6, +4.7, 18.19, metal, not fully relaxed
S16 (an ordered state), Pm: +5.9, +7.7, 18.47, metal, not fully relaxed
S19 (an ordered state), P1: +6.3, +8.3, 18.32, metal, not fully relaxed
F1-29 (an ordering of polymorph F1), Pm: +9.3, +9.2, 18.07, metal, not fully relaxed
S34 (an ordered state), Pm: +9.7, +10.0, 18.34, metal, not fully relaxed
F1-87 (an ordering of polymorph F1), Pm: +14.6, +13.9, 17.93, metal, not fully relaxed
F1-190 (an ordering of polymorph F1), Pm: +23.6, +20.8, 18.08, metal, not fully relaxed
S748 (an ordered state), Cm: +30.9, +29.8, 18.99, metal
S1179 (an ordered state), Cm: +35.0, +38.5, 18.82, metal
F1-SQS (a special quasirandom structure of polymorph F1), P1: +111.3, +114.5, 19.38, metal, not fully relaxed
DFT failed for 1 more state: 1 ran out of time.

The polymorphs in DFT, with the static energy of the lowest state calculated for each, in meV per atom above the lowest of all and then against the competing mixture:
S4: 0.0, +69.4
F1: +0.8, +70.2
S17: +3.2, +72.6
S25: +4.1, +73.5
S23: +4.8, +74.2
S21: +5.6, +75.0
F1-8: +5.6, +75.0
S16: +5.9, +75.3
S19: +6.3, +75.7
S34: +9.7, +79.1
S748: +30.9, +100.3
S1179: +35.0, +104.4
In static DFT Na4Li4In5Cu5P6 lies 69.4 meV/atom above Na2LiInP2, InP, In3Cu7, NaCu2P2 and Li3InP2, which are DFT's lowest mixture of the solids that the potential put in a mixture at any temperature. With the potential's free energies shifted by DFT, the lowest polymorph with DFT and its free energy above the products in meV per atom are S4 at +68.5 at 100 K, S4 at +67.0 at 300 K, F1 at +65.4 at 450 K, F1 at +62.3 at 600 K and F1 at +51.6 at 900 K. On that basis, at 100, 300, 450 and 600 K Na4Li4In5Cu5P6 is unstable, and would split into In3Cu7, InP, Li3InP2, Na2LiInP2 and NaCu2P2; at 900 K it is unstable, and would split into InCu2, InP, Li3InP2, Na2LiInP2 and NaCu2P2.

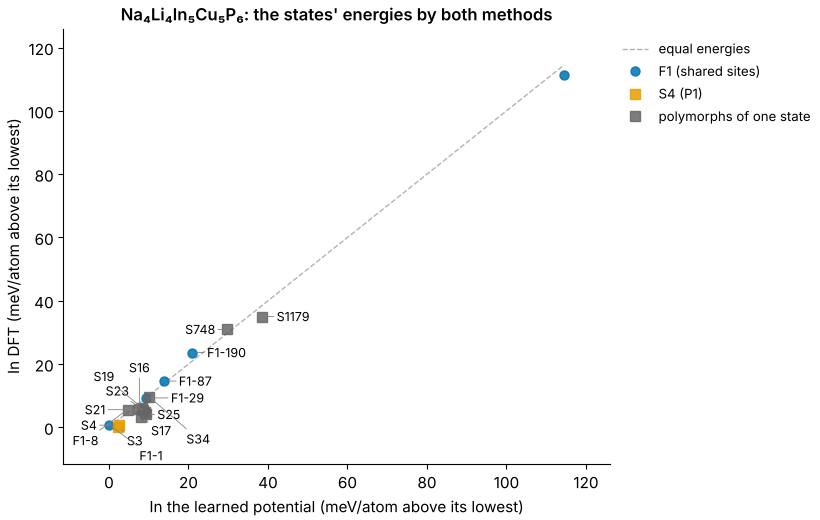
The static energies of the 17 states calculated in r²SCAN+rVV10 against the learned potential's, by polymorph. DFT puts S3 lowest, and the potential's lowest of these, F1-1, 0.8 meV/atom above it. After a common shift the two differ by 2.3 meV/atom, as a root mean square.

## Each polymorph's properties

Each polymorph has its own properties, averaged over its own orderings and no others. An ordering's share is the potential's, for all the orderings that it stands for, times the Boltzmann factor of what DFT changes in the energy of its cell. Where one ordering's DFT energy is rough, its polymorph keeps the potential's shares, and DFT moves no weight. An error of 1 meV per atom in a large cell is several kT, so DFT's shares can fall on one ordering by chance, and the average under the potential's own shares follows in brackets. The spread is that over the orderings. The polymorphs' properties are for static structures, with no thermal expansion and no shift of the gap by vibrations.

Polymorph S4 at 600 K, from its state S4 alone, its lowest in free energy:
volume: 18.37 Å³/atom
share that is metallic: 1.00
r²SCAN+rVV10 gap: 0.000 eV
density of states at the Fermi level: 0.132 per eV and atom

Polymorph S4 at 750 K, from its state S4 alone, its lowest in free energy:
volume: 18.37 Å³/atom
share that is metallic: 1.00
r²SCAN+rVV10 gap: 0.000 eV
density of states at the Fermi level: 0.132 per eV and atom

Polymorph S4 at 900 K, from its state S4 alone, its lowest in free energy:
volume: 18.37 Å³/atom
share that is metallic: 1.00
r²SCAN+rVV10 gap: 0.000 eV
density of states at the Fermi level: 0.132 per eV and atom

Polymorph S4 at 1050 K, from its state S4 alone, its lowest in free energy:
volume: 18.37 Å³/atom
share that is metallic: 1.00
r²SCAN+rVV10 gap: 0.000 eV
density of states at the Fermi level: 0.132 per eV and atom

Polymorph S4 at 1200 K, from its state S4 alone, its lowest in free energy:
volume: 18.37 Å³/atom
share that is metallic: 1.00
r²SCAN+rVV10 gap: 0.000 eV
density of states at the Fermi level: 0.132 per eV and atom

Polymorph S4 at 1500 K, from its state S4 alone, its lowest in free energy:
volume: 18.37 Å³/atom
share that is metallic: 1.00
r²SCAN+rVV10 gap: 0.000 eV
density of states at the Fermi level: 0.132 per eV and atom

Polymorph S4 at 1800 K, from its state S4 alone, its lowest in free energy:
volume: 18.37 Å³/atom
share that is metallic: 1.00
r²SCAN+rVV10 gap: 0.000 eV
density of states at the Fermi level: 0.132 per eV and atom

Polymorph F1 at 750 K: F1-29 49%, F1-1 43%, F1-190 7.3%. That is 2.3 effective orderings, and the weights are the potential's.
volume: 18.02 Å³/atom, spread 0.06 (18.02)
share that is metallic: 1.00
r²SCAN+rVV10 gap: 0.000 eV
density of states at the Fermi level: 0.065 per eV and atom, spread 0.010 (0.065)

Polymorph F1 at 900 K: F1-29 49%, F1-190 31%, F1-1 18%, F1-87 1.9%. That is 2.7 effective orderings, and the weights are the potential's.
volume: 18.05 Å³/atom, spread 0.05 (18.05)
share that is metallic: 1.00
r²SCAN+rVV10 gap: 0.000 eV
density of states at the Fermi level: 0.073 per eV and atom, spread 0.012 (0.073)

Polymorph F1 at 1050 K: F1-190 58%, F1-29 33%, F1-1 6.4%, F1-87 2.1%. That is 2.2 effective orderings, and the weights are the potential's.
volume: 18.07 Å³/atom, spread 0.03 (18.07)
share that is metallic: 1.00
r²SCAN+rVV10 gap: 0.000 eV
density of states at the Fermi level: 0.080 per eV and atom, spread 0.012 (0.080)

Polymorph F1 at 1200 K: F1-190 76%, F1-29 20%, F1-1 2.4%, F1-87 1.9%. That is 1.6 effective orderings, and the weights are the potential's.
volume: 18.07 Å³/atom, spread 0.03 (18.07)
share that is metallic: 1.00
r²SCAN+rVV10 gap: 0.000 eV
density of states at the Fermi level: 0.084 per eV and atom, spread 0.010 (0.084)

Polymorph F1 at 1500 K: F1-190 91%, F1-29 7.5%, F1-87 1.2%. That is 1.2 effective orderings, and the weights are the potential's.
volume: 18.08 Å³/atom, spread 0.02 (18.08)
share that is metallic: 1.00
r²SCAN+rVV10 gap: 0.000 eV
density of states at the Fermi level: 0.087 per eV and atom, spread 0.007 (0.087)

Polymorph F1 at 1800 K: F1-190 95%, F1-29 3.5%. That is 1.1 effective orderings, and the weights are the potential's.
volume: 18.08 Å³/atom, spread 0.01 (18.08)
share that is metallic: 1.00
r²SCAN+rVV10 gap: 0.000 eV
density of states at the Fermi level: 0.089 per eV and atom, spread 0.005 (0.089)

Polymorph S17, which is taken as one ordered structure:
volume: 18.63 Å³/atom
share that is metallic: 1.00
r²SCAN+rVV10 gap: 0.000 eV
density of states at the Fermi level: 0.146 per eV and atom

Polymorph S25, which is taken as one ordered structure:
volume: 18.70 Å³/atom
share that is metallic: 1.00
r²SCAN+rVV10 gap: 0.000 eV
density of states at the Fermi level: 0.166 per eV and atom

Polymorph S23, which is taken as one ordered structure:
volume: 18.46 Å³/atom
share that is metallic: 1.00
r²SCAN+rVV10 gap: 0.000 eV
density of states at the Fermi level: 0.120 per eV and atom

Polymorph S21, which is taken as one ordered structure:
volume: 17.98 Å³/atom
share that is metallic: 1.00
r²SCAN+rVV10 gap: 0.000 eV
density of states at the Fermi level: 0.124 per eV and atom

Polymorph F1-8, which is taken as one ordered structure:
volume: 18.19 Å³/atom
share that is metallic: 1.00
r²SCAN+rVV10 gap: 0.000 eV
density of states at the Fermi level: 0.133 per eV and atom

Polymorph S16, which is taken as one ordered structure:
volume: 18.47 Å³/atom
share that is metallic: 1.00
r²SCAN+rVV10 gap: 0.000 eV
density of states at the Fermi level: 0.119 per eV and atom

Polymorph S19, which is taken as one ordered structure:
volume: 18.32 Å³/atom
share that is metallic: 1.00
r²SCAN+rVV10 gap: 0.000 eV
density of states at the Fermi level: 0.140 per eV and atom

Polymorph S34, which is taken as one ordered structure:
volume: 18.34 Å³/atom
share that is metallic: 1.00
r²SCAN+rVV10 gap: 0.000 eV
density of states at the Fermi level: 0.136 per eV and atom

Polymorph S748, which is taken as one ordered structure:
volume: 18.99 Å³/atom
share that is metallic: 1.00
r²SCAN+rVV10 gap: 0.000 eV
density of states at the Fermi level: 0.107 per eV and atom

Polymorph S1179, which is taken as one ordered structure:
volume: 18.82 Å³/atom
share that is metallic: 1.00
r²SCAN+rVV10 gap: 0.000 eV
density of states at the Fermi level: 0.114 per eV and atom

The average density of states at the Fermi level of polymorph F1 at 900 K, as each ordering's share times its value:
F1-29: 0.4943 × 0.070 = 0.0348
F1-190: 0.3082 × 0.090 = 0.0276
F1-1: 0.1786 × 0.055 = 0.0098
F1-87: 0.0189 × 0.053 = 0.0010
The sum is 0.0732 over shares of 1.0000, which gives 0.073 per eV and atom.

The mean density of states of polymorph F1 at 300 K, per eV and atom, every 0.2 eV from -8 eV, with each ordering's valence top or Fermi level at 0:
0.04 0.05 0.04 0.08 0.12 0.17 0.19 0.22 0.25 0.20 0.22 0.25 0.21 0.30 0.42 0.32 0.44 0.55 0.77 0.85 0.83 1.07 1.37 1.53 1.60 1.33 1.01 0.80 0.70 0.53 0.50 0.51 0.44 0.41 0.41 0.33 0.29 0.22 0.18 0.05 0.05 0.07 0.16 0.15 0.16 0.22 0.26 0.31 0.37 0.36 0.35 0.36 0.38 0.39 0.40 0.36 0.42 0.44 0.45 0.44 0.42 0.43 0.45 0.46 0.45 0.42 0.43 0.44 0.42

The mean density of states of polymorph F1 at 900 K, per eV and atom, every 0.2 eV from -8 eV, with each ordering's valence top or Fermi level at 0:
0.05 0.06 0.04 0.08 0.12 0.18 0.19 0.19 0.20 0.24 0.23 0.25 0.27 0.29 0.33 0.31 0.34 0.50 0.70 0.77 0.81 1.02 1.29 1.45 1.40 1.36 1.30 0.96 0.76 0.58 0.54 0.50 0.49 0.39 0.41 0.36 0.29 0.25 0.21 0.10 0.07 0.07 0.11 0.13 0.15 0.21 0.25 0.29 0.35 0.37 0.35 0.38 0.37 0.37 0.40 0.39 0.41 0.43 0.45 0.45 0.45 0.44 0.46 0.43 0.44 0.44 0.43 0.44

